# Field gradients and hyperfine fields at the nuclei: Li2Pb3XeO9, polymorph S74 (part 2 of 2)

Calculated with VASP (r²SCAN) and our DFT code (r²SCAN).

The nominal charges in Li2Pb3XeO9 are Li +1, Pb +4, Xe +4 and O -2.

## Li2Pb3XeO9, polymorph S74

At Xe3, atom 47 of the table, the tensor's principal values are 18.94, 33.16 and -52.10 V/Å². As 1 V/Å² is 10²⁰ V/m², Vzz = -5.210×10²¹ V/m², and η = |1.894 − (3.316)|/5.210 = 0.27. Its coupling is C_Q = eQVzz/h = 0.02418 × (-114) × (-5.210) = 14.361 MHz.

| Site | Atoms | Vzz (10²¹ V/m²) | η |
| --- | --- | --- | --- |
| Li1 | 1 | -0.118 ± 0.015 | 0.66 ± 0.07 |
| Li2 | 1 | +0.185 ± 0.020 | 0.84 ± 0.02 |
| Li3 | 1 | -0.205 ± 0.007 | 0.67 ± 0.09 |
| Li4 | 1 | -0.148 ± 0.025 | 0.94 ± 0.05 |
| Li5 | 1 | -0.193 ± 0.008 | 0.71 ± 0.04 |
| Li6 | 1 | +0.379 ± 0.015 | 0.16 ± 0.03 |
| Li7 | 1 | +0.245 ± 0.007 | 0.76 ± 0.03 |
| Li8 | 1 | +0.155 ± 0.001 | 0.37 ± 0.01 |
| O1 | 1 | +11.511 ± 0.475 | 0.58 ± 0.01 |
| O2 | 1 | -10.297 ± 0.440 | 0.55 ± <0.01 |
| O3 | 1 | -11.417 ± 0.602 | 0.41 ± <0.01 |
| O4 | 1 | -10.318 ± 0.585 | 0.50 ± <0.01 |
| O5 | 1 | -6.947 ± 0.239 | 0.14 ± <0.01 |
| O6 | 1 | +9.459 ± 0.289 | 0.69 ± 0.04 |
| O7 | 1 | +14.408 ± 0.181 | 0.01 ± <0.01 |
| O8 | 1 | +14.530 ± 0.179 | 0.02 ± <0.01 |
| O9 | 1 | +14.796 ± 0.165 | 0.04 ± <0.01 |
| O10 | 1 | -8.172 ± 0.294 | 1.00 ± 0.03 |
| O11 | 1 | -8.708 ± 0.382 | 0.65 ± <0.01 |
| O12 | 1 | +12.306 ± 0.571 | 0.49 ± <0.01 |
| O13 | 1 | -9.712 ± 0.582 | 0.51 ± <0.01 |
| O14 | 1 | -6.611 ± 0.234 | 0.22 ± <0.01 |
| O15 | 1 | +9.765 ± 0.324 | 0.68 ± 0.04 |
| O16 | 1 | +14.724 ± 0.211 | 0.01 ± <0.01 |
| O17 | 1 | +14.587 ± 0.165 | 0.03 ± <0.01 |
| O18 | 1 | +15.169 ± 0.206 | 0.09 ± <0.01 |
| O19 | 1 | -10.956 ± 0.349 | 0.93 ± 0.02 |
| O20 | 1 | -10.992 ± 0.683 | 0.60 ± 0.02 |
| O21 | 1 | -12.759 ± 0.663 | 0.32 ± <0.01 |
| O22 | 1 | -8.067 ± 0.423 | 0.69 ± <0.01 |
| O23 | 1 | -9.043 ± 0.483 | 0.79 ± 0.02 |
| O24 | 1 | +10.325 ± 0.269 | 0.65 ± 0.03 |
| O25 | 1 | +15.675 ± 0.180 | 0.18 ± 0.01 |
| O26 | 1 | +16.026 ± 0.208 | 0.32 ± <0.01 |
| O27 | 1 | +14.882 ± 0.178 | 0.03 ± <0.01 |
| O28 | 1 | +11.893 ± 0.540 | 0.22 ± 0.02 |
| O29 | 1 | -11.517 ± 0.634 | 0.05 ± 0.01 |
| O30 | 1 | -9.118 ± 0.442 | 0.93 ± 0.01 |
| O31 | 1 | -9.056 ± 0.495 | 0.27 ± <0.01 |
| O32 | 1 | -11.146 ± 0.421 | 0.67 ± <0.01 |
| O33 | 1 | +8.928 ± 0.342 | 0.67 ± 0.03 |
| O34 | 1 | +14.996 ± 0.189 | 0.02 ± <0.01 |
| O35 | 1 | +15.020 ± 0.162 | 0.08 ± <0.01 |
| O36 | 1 | +14.908 ± 0.164 | 0.08 ± 0.01 |
| Xe1 | 1 | -2.151 ± 0.255 | 0.16 ± 0.02 |
| Xe2 | 1 | +3.052 ± 0.044 | 0.08 ± 0.17 |
| Xe3 | 1 | -5.210 ± 0.206 | 0.27 ± 0.08 |
| Xe4 | 1 | -1.142 ± 0.126 | 0.83 ± 0.12 |
| Pb1 | 1 | -18.266 ± 0.163 | 0.79 ± 0.01 |
| Pb2 | 1 | +20.205 ± 0.678 | 0.82 ± <0.01 |
| Pb3 | 1 | +32.406 ± 0.624 | 0.22 ± 0.01 |
| Pb4 | 1 | +27.273 ± 0.867 | 0.63 ± 0.03 |
| Pb5 | 1 | +23.525 ± 0.844 | 0.89 ± 0.03 |
| Pb6 | 1 | -50.618 ± 3.345 | 0.53 ± 0.01 |
| Pb7 | 1 | -47.735 ± 3.412 | 0.41 ± 0.01 |
| Pb8 | 1 | +31.456 ± 0.811 | 0.33 ± <0.01 |
| Pb9 | 1 | +46.359 ± 2.141 | 0.72 ± 0.01 |
| Pb10 | 1 | -15.002 ± 0.518 | 0.61 ± 0.01 |
| Pb11 | 1 | +18.498 ± 0.788 | 0.75 ± 0.01 |
| Pb12 | 1 | -19.233 ± 0.513 | 0.83 ± 0.04 |

| Site | Nucleus | C_Q (MHz) | Lines with no applied or hyperfine field (MHz) |
| --- | --- | --- | --- |
| Li1 | ⁷Li | +0.115 ± 0.014 | 0.061 |
| Li2 | ⁷Li | -0.179 ± 0.019 | 0.099 |
| Li3 | ⁷Li | +0.198 ± 0.007 | 0.106 |
| Li4 | ⁷Li | +0.143 ± 0.024 | 0.081 |
| Li5 | ⁷Li | +0.187 ± 0.008 | 0.101 |
| Li6 | ⁷Li | -0.366 ± 0.015 | 0.184 |
| Li7 | ⁷Li | -0.237 ± 0.007 | 0.130 |
| Li8 | ⁷Li | -0.150 ± <0.001 | 0.077 |
| O1 | ¹⁷O | -7.13 ± 0.29 | 1.41, 2.02 |
| O2 | ¹⁷O | +6.37 ± 0.27 | 1.23, 1.82 |
| O3 | ¹⁷O | +7.07 ± 0.37 | 1.24, 2.06 |
| O4 | ¹⁷O | +6.39 ± 0.36 | 1.19, 1.83 |
| O5 | ¹⁷O | +4.30 ± 0.15 | 0.66, 1.28 |
| O6 | ¹⁷O | -5.86 ± 0.18 | 1.25, 1.63 |
| O7 | ¹⁷O | -8.92 ± 0.11 | 1.34, 2.68 |
| O8 | ¹⁷O | -8.99 ± 0.11 | 1.35, 2.70 |
| O9 | ¹⁷O | -9.16 ± 0.10 | 1.38, 2.75 |
| O10 | ¹⁷O | +5.06 ± 0.18 | 1.34, 1.34 |
| O11 | ¹⁷O | +5.39 ± 0.24 | 1.11, 1.51 |
| O12 | ¹⁷O | -7.62 ± 0.35 | 1.41, 2.19 |
| O13 | ¹⁷O | +6.01 ± 0.36 | 1.13, 1.72 |
| O14 | ¹⁷O | +4.09 ± 0.15 | 0.65, 1.22 |
| O15 | ¹⁷O | -6.04 ± 0.20 | 1.28, 1.69 |
| O16 | ¹⁷O | -9.11 ± 0.13 | 1.37, 2.73 |
| O17 | ¹⁷O | -9.03 ± 0.10 | 1.36, 2.71 |
| O18 | ¹⁷O | -9.39 ± 0.13 | 1.42, 2.81 |
| O19 | ¹⁷O | +6.78 ± 0.22 | 1.71, 1.82 |
| O20 | ¹⁷O | +6.80 ± 0.42 | 1.36, 1.92 |
| O21 | ¹⁷O | +7.90 ± 0.41 | 1.31, 2.32 |
| O22 | ¹⁷O | +4.99 ± 0.26 | 1.06, 1.39 |
| O23 | ¹⁷O | +5.60 ± 0.30 | 1.29, 1.53 |
| O24 | ¹⁷O | -6.39 ± 0.17 | 1.32, 1.79 |
| O25 | ¹⁷O | -9.70 ± 0.11 | 1.51, 2.89 |
| O26 | ¹⁷O | -9.92 ± 0.13 | 1.65, 2.92 |
| O27 | ¹⁷O | -9.21 ± 0.11 | 1.38, 2.76 |
| O28 | ¹⁷O | -7.36 ± 0.33 | 1.16, 2.19 |
| O29 | ¹⁷O | +7.13 ± 0.39 | 1.07, 2.14 |
| O30 | ¹⁷O | +5.64 ± 0.27 | 1.43, 1.51 |
| O31 | ¹⁷O | +5.61 ± 0.31 | 0.90, 1.66 |
| O32 | ¹⁷O | +6.90 ± 0.26 | 1.45, 1.93 |
| O33 | ¹⁷O | -5.53 ± 0.21 | 1.16, 1.54 |
| O34 | ¹⁷O | -9.28 ± 0.12 | 1.39, 2.78 |
| O35 | ¹⁷O | -9.30 ± 0.10 | 1.40, 2.79 |
| O36 | ¹⁷O | -9.23 ± 0.10 | 1.39, 2.76 |
| Xe1 | ¹³¹Xe | +5.93 ± 0.70 | 2.98 |
| Xe2 | ¹³¹Xe | -8.41 ± 0.12 | 4.21 |
| Xe3 | ¹³¹Xe | +14.36 ± 0.57 | 7.27 |
| Xe4 | ¹³¹Xe | +3.15 ± 0.35 | 1.74 |

A contact field is the valence coupling A_tot and the core's A_1c together. The table's values are r²SCAN's, but for its last column. At O17 the field is (4.011 + (-2.212)) × 6.000 = 10.79 T. A negative field opposes the cell's net magnetic moment. Moments are those inside a sphere round each atom.

| Site | Moment (μB) | Valence part (T) | Core part (T) | Contact field (T) | Largest dipolar part (T) | Contact field in LAK (T) |
| --- | --- | --- | --- | --- | --- | --- |
| Li1 | +0.000 | +0.00 | +0.00 | +0.00 ± <0.01 | +0.08 | +0.00 |
| Li2 | +0.000 | +0.00 | +0.00 | +0.00 ± <0.01 | +0.08 | +0.00 |
| Li3 | +0.001 | +0.14 | +0.00 | +0.14 ± 0.01 | -0.08 | +0.13 |
| Li4 | +0.000 | +0.00 | +0.00 | +0.00 ± <0.01 | +0.08 | +0.00 |
| Li5 | +0.000 | +0.00 | +0.00 | +0.00 ± 0.01 | +0.12 | -0.01 |
| Li6 | +0.000 | +0.00 | +0.00 | +0.00 ± <0.01 | +0.08 | +0.00 |
| Li7 | +0.001 | +0.05 | +0.00 | +0.05 ± <0.01 | +0.09 | +0.05 |
| Li8 | +0.000 | +0.00 | +0.00 | +0.00 ± <0.01 | +0.09 | +0.00 |
| O1 | +0.016 | +0.90 | -0.32 | +0.58 ± 0.17 | +0.23 | +0.75 |
| O2 | +0.019 | +0.94 | -0.39 | +0.55 ± 0.20 | +0.39 | +0.76 |
| O3 | +0.000 | +0.01 | -0.01 | +0.01 ± 0.01 | +0.08 | +0.00 |
| O4 | +0.001 | +0.09 | -0.03 | +0.06 ± 0.02 | +0.09 | +0.08 |
| O5 | +0.001 | +0.06 | -0.02 | +0.04 ± 0.02 | +0.14 | +0.05 |
| O6 | +0.000 | +0.02 | -0.01 | +0.01 ± 0.01 | +0.09 | +0.02 |
| O7 | +0.582 | +24.01 | -13.13 | +10.88 ± 3.11 | -16.38 | +13.99 |
| O8 | +0.580 | +23.90 | -13.08 | +10.82 ± 3.14 | -16.28 | +13.96 |
| O9 | +0.575 | +23.60 | -12.97 | +10.63 ± 3.10 | -16.08 | +13.73 |
| O10 | +0.029 | +2.20 | -0.58 | +1.63 ± 0.31 | +1.18 | +1.93 |
| O11 | +0.005 | +0.26 | -0.10 | +0.17 ± 0.04 | -0.18 | +0.20 |
| O12 | +0.002 | +0.11 | -0.04 | +0.07 ± 0.01 | -0.10 | +0.07 |
| O13 | +0.002 | +0.16 | -0.04 | +0.11 ± 0.01 | +0.17 | +0.13 |
| O14 | +0.001 | +0.03 | -0.01 | +0.02 ± 0.01 | +0.09 | +0.02 |
| O15 | +0.002 | +0.08 | -0.04 | +0.04 ± 0.02 | +0.14 | +0.07 |
| O16 | +0.564 | +23.40 | -12.73 | +10.68 ± 3.08 | -16.11 | +13.76 |
| O17 | +0.588 | +24.06 | -13.27 | +10.79 ± 3.09 | -16.69 | +13.88 |
| O18 | +0.546 | +22.75 | -12.29 | +10.46 ± 3.05 | -15.54 | +13.51 |
| O19 | +0.003 | +0.17 | -0.07 | +0.11 ± 0.02 | +0.13 | +0.13 |
| O20 | +0.007 | +0.42 | -0.14 | +0.28 ± 0.08 | +0.23 | +0.37 |
| O21 | +0.004 | +0.47 | -0.07 | +0.40 ± 0.03 | +0.18 | +0.43 |
| O22 | +0.001 | +0.05 | -0.02 | +0.03 ± <0.01 | +0.08 | +0.03 |
| O23 | +0.001 | +0.05 | -0.02 | +0.04 ± 0.01 | +0.11 | +0.04 |
| O24 | +0.000 | +0.01 | -0.01 | +0.01 ± <0.01 | +0.09 | +0.01 |
| O25 | +0.542 | +22.58 | -12.20 | +10.38 ± 3.05 | -15.04 | +13.43 |
| O26 | +0.528 | +21.67 | -11.87 | +9.80 ± 3.01 | -14.59 | +12.80 |
| O27 | +0.562 | +23.63 | -12.65 | +10.97 ± 3.14 | -15.72 | +14.11 |
| O28 | +0.057 | +3.55 | -1.15 | +2.41 ± 0.62 | +2.20 | +3.02 |
| O29 | +0.033 | +3.20 | -0.62 | +2.59 ± 0.46 | +1.25 | +3.05 |
| O30 | +0.003 | +0.22 | -0.07 | +0.15 ± 0.02 | +0.24 | +0.17 |
| O31 | +0.001 | +0.09 | -0.03 | +0.06 ± 0.01 | +0.16 | +0.07 |
| O32 | +0.001 | +0.05 | -0.02 | +0.03 ± 0.01 | +0.11 | +0.04 |
| O33 | +0.001 | +0.02 | -0.01 | +0.01 ± 0.01 | +0.12 | +0.01 |
| O34 | +0.554 | +23.07 | -12.49 | +10.58 ± 3.06 | -15.54 | +13.64 |
| O35 | +0.570 | +23.45 | -12.86 | +10.60 ± 3.01 | -15.99 | +13.61 |
| O36 | +0.579 | +23.63 | -13.06 | +10.57 ± 3.09 | -16.49 | +13.66 |
| Xe1 | +0.008 | +0.90 | +0.02 | +0.92 ± 0.36 | +0.71 | +1.28 |
| Xe2 | +0.003 | +0.43 | +0.01 | +0.44 ± 0.06 | +0.62 | +0.50 |
| Xe3 | +0.000 | -0.07 | +0.00 | -0.07 ± 0.01 | +0.24 | -0.06 |
| Xe4 | +0.004 | +0.68 | +0.01 | +0.69 ± 0.17 | +0.45 | +0.86 |
| Pb1 | +0.000 | +2.65 | +0.01 | +2.66 ± 1.89 | -0.06 | +0.77 |
| Pb2 | +0.000 | -0.48 | +0.00 | -0.48 ± 0.03 | +0.08 | -0.51 |
| Pb3 | +0.001 | +0.11 | +0.01 | +0.12 ± 3.56 | +0.33 | -3.44 |
| Pb4 | +0.001 | +3.36 | +0.02 | +3.38 ± 1.19 | +0.27 | +2.18 |
| Pb5 | +0.000 | +1.24 | +0.01 | +1.25 ± 0.33 | +0.11 | +0.92 |
| Pb6 | +0.000 | +5.92 | +0.02 | +5.95 ± 47.53 | +0.18 | +53.47 |
| Pb7 | +0.000 | +0.61 | +0.00 | +0.61 ± 0.08 | +0.09 | +0.69 |
| Pb8 | +0.000 | +3.16 | +0.01 | +3.17 ± 0.08 | +0.20 | +3.25 |
| Pb9 | +0.004 | +58.63 | +0.22 | +58.85 ± 12.18 | +0.72 | +71.03 |
| Pb10 | +0.001 | +3.94 | +0.02 | +3.95 ± 0.76 | +0.13 | +3.20 |
| Pb11 | +0.000 | +0.04 | +0.00 | +0.04 ± 0.20 | +0.10 | -0.16 |
| Pb12 | +0.026 | +459.85 | -42.74 | +417.12 ± 90.43 | +2.66 | +507.55 |

## PbO2, a competing phase

Within 0.02 Å its space group is Pbcn, and its cell of 12 atoms has these vectors in Å, which fix x, y and z: a₁ = (-5.0473, 0.0000, 0.0000); a₂ = (0.0000, 0.0000, -5.4672); a₃ = (0.0000, -5.9142, 0.0000). Each atom's number in VASP's tables for this cell (a supercell has its own), its site and its fractional coordinates are:

```
  1 O1    0.23342 0.57099 0.40681
  2 O1    0.73342 0.42901 0.09319
  3 O1    0.26658 0.07099 0.09319
  4 O1    0.76658 0.92901 0.40681
  5 O1    0.23342 0.07099 0.59319
  6 O1    0.73342 0.92901 0.90681
  7 O1    0.26658 0.57099 0.90681
  8 O1    0.76658 0.42901 0.59319
  9 Pb1   0.00000 0.25000 0.31831
 10 Pb1   0.50000 0.75000 0.18169
 11 Pb1   0.00000 0.75000 0.68169
 12 Pb1   0.50000 0.25000 0.81831
```

| Site | Atoms in the cell | Neighbours (within 1.2 times either atom's nearest, as they are or scaled by covalent radii, with no atom but hydrogen between; a cation among anions lists only those) |
| --- | --- | --- |
| O1 | 8 | 3 Pb at 2.13–2.23 Å |
| Pb1 | 4 | 6 O at 2.13–2.23 Å |

The main run is in r²SCAN, on a 8×8×7 mesh of k-points. Its settings, its last cycles and its gradients are:

```
ENCUT = 600
LASPH = True
EDIFF = 2.4e-06
ISMEAR = 0
SIGMA = 0.1
METAGGA = R2SCAN
LEFG = True

       N       E                     dE             d eps       ncg     rms          rms(c)
DAV:   5    -0.283742736692E+03    0.17797E-04   -0.38551E-04 23264   0.320E-01    0.197E-02
DAV:   6    -0.283742725232E+03    0.11461E-04   -0.77605E-05 22728   0.135E-01    0.143E-02
DAV:   7    -0.283742723592E+03    0.16397E-05   -0.26577E-06 10000   0.285E-02
   1 F= -.28374272E+03 E0= -.28374231E+03  d E =-.828829E-03

Electric field gradients (V/A^2)
---------------------------------------------------------------------
 ion       V_xx      V_yy      V_zz      V_xy      V_xz      V_yz
---------------------------------------------------------------------
   1     -10.141    -2.641    12.782   -74.104    74.243    25.255
   2     -10.141    -2.641    12.782    74.104   -74.243    25.255
   3     -10.141    -2.641    12.782   -74.104   -74.243   -25.255
   4     -10.141    -2.641    12.782    74.104    74.243   -25.255
   5     -10.141    -2.641    12.782    74.104    74.243   -25.255
   6     -10.141    -2.641    12.782   -74.104   -74.243   -25.255
   7     -10.141    -2.641    12.782    74.104   -74.243    25.255
   8     -10.141    -2.641    12.782   -74.104    74.243    25.255
   9     -23.483    57.386   -33.902     0.000    47.564    -0.000
  10     -23.483    57.386   -33.902    -0.000   -47.564    -0.000
  11     -23.483    57.386   -33.902    -0.000    47.564    -0.000
  12     -23.483    57.386   -33.902     0.000   -47.564     0.000
```

For an error bar it is repeated in LAK, on a 8×8×7 mesh of k-points. Its settings, its last cycles and its gradients are:

```
ENCUT = 600
LASPH = True
EDIFF = 2.4e-06
ISMEAR = 0
SIGMA = 0.1
METAGGA = LAK
LEFG = True

       N       E                     dE             d eps       ncg     rms          rms(c)
DAV:   9     0.167903203639E+03   -0.11709E-04   -0.13688E-06  9755   0.168E-02    0.236E-03
DAV:  10     0.167903199624E+03   -0.40145E-05   -0.91839E-07 10000   0.162E-02    0.175E-03
DAV:  11     0.167903197867E+03   -0.17576E-05   -0.47733E-07  9887   0.864E-03
   1 F= 0.16790320E+03 E0= 0.16790360E+03  d E =-.804041E-03

Electric field gradients (V/A^2)
---------------------------------------------------------------------
 ion       V_xx      V_yy      V_zz      V_xy      V_xz      V_yz
---------------------------------------------------------------------
   1      -9.289    -3.048    12.336   -70.153    71.067    23.749
   2      -9.289    -3.048    12.336    70.153   -71.067    23.749
   3      -9.289    -3.048    12.336   -70.153   -71.067   -23.749
   4      -9.289    -3.048    12.336    70.153    71.067   -23.749
   5      -9.289    -3.048    12.336    70.153    71.067   -23.749
   6      -9.289    -3.048    12.336   -70.153   -71.067   -23.749
   7      -9.289    -3.048    12.336    70.153   -71.067    23.749
   8      -9.289    -3.048    12.336   -70.153    71.067    23.749
   9     -24.484    55.620   -31.135     0.000    45.606     0.000
  10     -24.484    55.620   -31.135    -0.000   -45.606     0.000
  11     -24.484    55.620   -31.135    -0.000    45.606    -0.000
  12     -24.484    55.620   -31.135     0.000   -45.606     0.000
```

At O1, atom 1 of the table, the tensor's principal values are 30.04, 90.34 and -120.38 V/Å². As 1 V/Å² is 10²⁰ V/m², Vzz = -12.038×10²¹ V/m², and η = |3.004 − (9.034)|/12.038 = 0.50. Its coupling is C_Q = eQVzz/h = 0.02418 × (-25.6) × (-12.038) = 7.452 MHz.

| Site | Atoms | Vzz (10²¹ V/m²) | η |
| --- | --- | --- | --- |
| O1 | 8 | -12.038 ± 0.602 | 0.50 ± 0.01 |
| Pb1 | 4 | -7.654 ± 0.300 | 0.50 ± 0.01 |

| Site | Nucleus | C_Q (MHz) | Lines with no applied or hyperfine field (MHz) |
| --- | --- | --- | --- |
| O1 | ¹⁷O | +7.45 ± 0.37 | 1.39, 2.14 |

## Li2PbO3, a competing phase

Within 0.02 Å its space group is C2/c, and its cell of 12 atoms has these vectors in Å, which fix x, y and z: a₁ = (2.6734, -4.6338, 0.0068); a₂ = (2.6734, 4.6338, 0.0068); a₃ = (-1.8720, 0.0000, 5.0945). Each atom's number in VASP's tables for this cell (a supercell has its own), its site and its fractional coordinates are:

```
  1 Li1   0.25745 0.74255 0.75000
  2 Li1   0.74255 0.25745 0.25000
  3 Li2   0.58102 0.41898 0.75000
  4 Li2   0.41898 0.58102 0.25000
  5 O1    0.00000 0.50000 0.00000
  6 O1    0.50000 0.00000 0.50000
  7 O2    0.67480 0.83533 0.99328
  8 O2    0.16467 0.32520 0.50672
  9 O2    0.32520 0.16467 0.00672
 10 O2    0.83533 0.67480 0.49328
 11 Pb1   0.08968 0.91032 0.25000
 12 Pb1   0.91032 0.08968 0.75000
```

| Site | Atoms in the cell | Neighbours (within 1.2 times either atom's nearest, as they are or scaled by covalent radii, with no atom but hydrogen between; a cation among anions lists only those) |
| --- | --- | --- |
| Li1 | 2 | 6 O at 2.15–2.26 Å |
| Li2 | 2 | 6 O at 2.15–2.26 Å |
| O1 | 2 | 2 Pb at 2.14 Å; 4 Li at 2.20–2.21 Å |
| O2 | 4 | 4 Li at 2.15–2.26 Å; 2 Pb at 2.16–2.21 Å |
| Pb1 | 2 | 6 O at 2.14–2.21 Å |

The main run is in r²SCAN, on a 5×5×5 mesh of k-points. Its settings, its last cycles and its gradients are:

```
ENCUT = 600
LASPH = True
EDIFF = 2.4e-06
ISMEAR = 0
SIGMA = 0.03
METAGGA = R2SCAN
LEFG = True

       N       E                     dE             d eps       ncg     rms          rms(c)
DAV:   7    -0.183776322401E+03   -0.75524E-04   -0.95136E-05  6624   0.744E-02    0.158E-02
DAV:   8    -0.183776375446E+03   -0.53045E-04   -0.42124E-06  3808   0.381E-02    0.623E-03
DAV:   9    -0.183776376632E+03   -0.11855E-05   -0.10522E-05  5064   0.235E-02
   1 F= -.18377638E+03 E0= -.18377638E+03  d E =-.297302E-31

Electric field gradients (V/A^2)
---------------------------------------------------------------------
 ion       V_xx      V_yy      V_zz      V_xy      V_xz      V_yz
---------------------------------------------------------------------
   1       0.169     0.057    -0.226     0.000     0.059    -0.000
   2       0.169     0.057    -0.226     0.000     0.059    -0.000
   3       0.658    -0.501    -0.157    -0.000    -0.375     0.000
   4       0.658    -0.501    -0.157    -0.000    -0.375    -0.000
   5     -33.523    23.632     9.890    52.842    48.020    80.782
   6     -33.523    23.632     9.890   -52.842    48.020   -80.782
   7      17.976   -24.090     6.114   -18.329   -42.482   -51.869
   8      17.976   -24.090     6.114    18.329   -42.482    51.869
   9      17.976   -24.090     6.114   -18.329   -42.482   -51.869
  10      17.976   -24.090     6.114    18.329   -42.482    51.869
  11     -20.777    54.527   -33.750    -0.000    76.551     0.000
  12     -20.777    54.527   -33.750    -0.000    76.551    -0.000
```

For an error bar it is repeated in LAK, on a 5×5×5 mesh of k-points. Its settings, its last cycles and its gradients are:

```
ENCUT = 600
LASPH = True
EDIFF = 2.4e-06
ISMEAR = 0
SIGMA = 0.03
METAGGA = LAK
LEFG = True

       N       E                     dE             d eps       ncg     rms          rms(c)
DAV:  19     0.449818348279E+02   -0.65795E-05   -0.31658E-07  2720   0.824E-03    0.450E-04
DAV:  20     0.449818379015E+02    0.30736E-05   -0.11815E-07  2560   0.494E-03    0.989E-04
DAV:  21     0.449818383827E+02    0.48118E-06   -0.46591E-08  2524   0.312E-03
   1 F= 0.44981838E+02 E0= 0.44981838E+02  d E =-.879584E-89

Electric field gradients (V/A^2)
---------------------------------------------------------------------
 ion       V_xx      V_yy      V_zz      V_xy      V_xz      V_yz
---------------------------------------------------------------------
   1       0.170     0.109    -0.280     0.000     0.024    -0.000
   2       0.170     0.109    -0.280     0.000     0.024    -0.000
   3       0.681    -0.523    -0.159     0.000    -0.214    -0.000
   4       0.681    -0.523    -0.159    -0.000    -0.214    -0.000
   5     -32.124    22.707     9.417    50.328    45.847    77.057
   6     -32.124    22.707     9.417   -50.328    45.847   -77.057
   7      18.057   -23.281     5.224   -18.118   -40.589   -49.105
   8      18.057   -23.281     5.224    18.118   -40.589    49.105
   9      18.057   -23.281     5.224   -18.118   -40.589   -49.105
  10      18.057   -23.281     5.224    18.118   -40.589    49.105
  11     -22.115    54.254   -32.139    -0.000    76.802     0.000
  12     -22.115    54.254   -32.139    -0.000    76.802     0.000
```

At O1, atom 5 of the table, the tensor's principal values are -64.14, -65.03 and 129.17 V/Å². As 1 V/Å² is 10²⁰ V/m², Vzz = 12.917×10²¹ V/m², and η = |-6.414 − (-6.503)|/12.917 = 0.01. Its coupling is C_Q = eQVzz/h = 0.02418 × (-25.6) × (12.917) = -7.996 MHz.

| Site | Atoms | Vzz (10²¹ V/m²) | η |
| --- | --- | --- | --- |
| Li1 | 2 | -0.023 ± 0.005 | 0.51 ± 0.29 |
| Li2 | 2 | +0.080 ± 0.007 | 0.25 ± 0.18 |
| O1 | 2 | +12.917 ± 0.593 | 0.01 ± <0.01 |
| O2 | 4 | -8.018 ± 0.341 | 0.55 ± 0.02 |
| Pb1 | 2 | -10.409 ± <0.001 | 0.05 ± 0.01 |

| Site | Nucleus | C_Q (MHz) | Lines with no applied or hyperfine field (MHz) |
| --- | --- | --- | --- |
| Li1 | ⁷Li | +0.023 ± 0.005 | 0.012 |
| Li2 | ⁷Li | -0.078 ± 0.007 | 0.039 |
| O1 | ¹⁷O | -8.00 ± 0.37 | 1.20, 2.40 |
| O2 | ¹⁷O | +4.96 ± 0.21 | 0.96, 1.41 |

## O2, a competing phase

Within 0.02 Å its space group is C2/m, and its cell of 2 atoms has these vectors in Å, which fix x, y and z: a₁ = (2.8220, -1.6313, -0.1337); a₂ = (2.8220, 1.6313, -0.1337); a₃ = (0.7509, -1.6313, 3.5873). Each atom's number in VASP's tables for this cell (a supercell has its own), its site and its fractional coordinates are:

```
  1 O1    0.86600 0.02019 0.15419
  2 O1    0.13400 0.97981 0.84581
```

| Site | Atoms in the cell | Neighbours (within 1.2 times either atom's nearest, as they are or scaled by covalent radii, with no atom but hydrogen between; a cation among anions lists only those) |
| --- | --- | --- |
| O1 | 2 | 1 O at 1.21 Å |

The main run is in r²SCAN, on a 9×9×6 mesh of k-points. Its settings, its last cycles and its gradients are:

```
ENCUT = 600
LASPH = True
EDIFF = 4e-07
ISMEAR = 0
SIGMA = 0.03
ISPIN = 2
METAGGA = R2SCAN
LEFG = True
LHYPERFINE = True
NGYROMAG = 1

       N       E                     dE             d eps       ncg     rms          rms(c)
DAV:  16    -0.120767242568E+02   -0.54041E-06   -0.10004E-06 14716   0.113E-02    0.331E-03
DAV:  17    -0.120767237176E+02    0.53924E-06   -0.15297E-07 12940   0.650E-03    0.181E-03
DAV:  18    -0.120767238254E+02   -0.10786E-06   -0.36389E-07 10996   0.820E-03
   1 F= -.12076724E+02 E0= -.12076724E+02  d E =-.243877E-12  mag=     2.0000

Electric field gradients (V/A^2)
---------------------------------------------------------------------
 ion       V_xx      V_yy      V_zz      V_xy      V_xz      V_yz
---------------------------------------------------------------------
   1     -46.858   -71.876   118.735    -0.001   -69.221     0.002
   2     -46.858   -71.876   118.735    -0.001   -69.221     0.002
```

For an error bar it is repeated in LAK, on a 9×9×6 mesh of k-points. Its settings, its last cycles and its gradients are:

```
ENCUT = 600
LASPH = True
EDIFF = 4e-07
ISMEAR = 0
SIGMA = 0.03
ISPIN = 2
METAGGA = LAK
LEFG = True
LHYPERFINE = True
NGYROMAG = 1

       N       E                     dE             d eps       ncg     rms          rms(c)
DAV:  17    -0.964293293457E+01   -0.12579E-05   -0.69064E-07 13300   0.113E-02    0.168E-03
DAV:  18    -0.964293472478E+01   -0.17902E-05   -0.16430E-07 15016   0.591E-03    0.432E-04
DAV:  19    -0.964293485965E+01   -0.13487E-06   -0.28694E-08  9748   0.286E-03
   1 F= -.96429349E+01 E0= -.96429349E+01  d E =-.292343E-30  mag=     2.0000

Electric field gradients (V/A^2)
---------------------------------------------------------------------
 ion       V_xx      V_yy      V_zz      V_xy      V_xz      V_yz
---------------------------------------------------------------------
   1     -46.102   -71.055   117.157    -0.000   -68.374     0.002
   2     -46.102   -71.055   117.157    -0.000   -68.374     0.002
```

In r²SCAN, every nucleus was given a gyromagnetic ratio of 1 MHz/T, so a coupling in MHz, times half of the cell's moment of 2.000 μB, is a field in tesla.

```
Fermi contact (isotropic) hyperfine coupling parameter (MHz)
 -------------------------------------------------------------
  ion      A_pw      A_1PS     A_1AE     A_1c      A_tot
 -------------------------------------------------------------
   1      13.228    13.228    24.021   -13.174    24.020
   2      13.228    13.228    24.021   -13.174    24.020

Dipolar hyperfine coupling parameters (MHz)
 ---------------------------------------------------------------------
  ion      A_xx      A_yy      A_zz      A_xy      A_xz      A_yz
 ---------------------------------------------------------------------
   1       5.356     8.244   -13.600     0.000     7.943    -0.000
   2       5.356     8.244   -13.600     0.000     7.943    -0.000
```

In LAK, every nucleus was given a gyromagnetic ratio of 1 MHz/T, so a coupling in MHz, times half of the cell's moment of 2.000 μB, is a field in tesla.

```
Fermi contact (isotropic) hyperfine coupling parameter (MHz)
 -------------------------------------------------------------
  ion      A_pw      A_1PS     A_1AE     A_1c      A_tot
 -------------------------------------------------------------
   1      13.308    13.291    27.036   -13.105    27.053
   2      13.308    13.291    27.036   -13.105    27.053

Dipolar hyperfine coupling parameters (MHz)
 ---------------------------------------------------------------------
  ion      A_xx      A_yy      A_zz      A_xy      A_xz      A_yz
 ---------------------------------------------------------------------
   1       5.313     8.191   -13.504     0.000     7.893    -0.000
   2       5.313     8.191   -13.504     0.000     7.893    -0.000
```

At O1, atom 1 of the table, the tensor's principal values are -71.88, -71.98 and 143.86 V/Å². As 1 V/Å² is 10²⁰ V/m², Vzz = 14.386×10²¹ V/m², and η = |-7.188 − (-7.198)|/14.386 = 0.00. Its coupling is C_Q = eQVzz/h = 0.02418 × (-25.6) × (14.386) = -8.905 MHz.

| Site | Atoms | Vzz (10²¹ V/m²) | η |
| --- | --- | --- | --- |
| O1 | 2 | +14.386 ± 0.185 | 0.00 ± <0.01 |

| Site | Nucleus | C_Q (MHz) | Lines with no applied or hyperfine field (MHz) |
| --- | --- | --- | --- |
| O1 | ¹⁷O | -8.90 ± 0.11 | 1.34, 2.67 |

A contact field is the valence coupling A_tot and the core's A_1c together. The table's values are r²SCAN's, but for its last column. At O1 the field is (24.020 + (-13.174)) × 1.000 = 10.85 T. A negative field opposes the cell's net magnetic moment. Moments are those inside a sphere round each atom.

| Site | Moment (μB) | Valence part (T) | Core part (T) | Contact field (T) | Largest dipolar part (T) | Contact field in LAK (T) |
| --- | --- | --- | --- | --- | --- | --- |
| O1 | +0.583 | +24.02 | -13.17 | +10.85 ± 3.10 | -16.49 | +13.95 |

## Xe, a competing phase

Within 0.02 Å its space group is Fm-3m, and its cell of 1 atom has these vectors in Å, which fix x, y and z: a₁ = (0.0000, 3.0654, 3.0654); a₂ = (3.0654, 0.0000, 3.0654); a₃ = (3.0654, 3.0654, 0.0000). Each atom's number in VASP's tables for this cell (a supercell has its own), its site and its fractional coordinates are:

```
  1 Xe1   0.50000 0.50000 0.50000
```

| Site | Atoms in the cell | Neighbours (within 1.2 times either atom's nearest, as they are or scaled by covalent radii, with no atom but hydrogen between; a cation among anions lists only those) |
| --- | --- | --- |
| Xe1 | 1 | 12 Xe at 4.34 Å |

The main run is in r²SCAN, on a 7×7×7 mesh of k-points. Its settings, its last cycles and its gradients are:

```
ENCUT = 600
LASPH = True
EDIFF = 2e-07
ISMEAR = 0
SIGMA = 0.03
METAGGA = R2SCAN
LEFG = True

       N       E                     dE             d eps       ncg     rms          rms(c)
DAV:   4    -0.238501704698E+02   -0.28590E-05   -0.45844E-05  1040   0.239E-02    0.213E-02
DAV:   5    -0.238501741108E+02   -0.36410E-05   -0.26557E-06   880   0.962E-03    0.441E-03
DAV:   6    -0.238501739600E+02    0.15081E-06   -0.19114E-08  1072   0.802E-04
   1 F= -.23850174E+02 E0= -.23850174E+02  d E =-.112062E-10

Electric field gradients (V/A^2)
---------------------------------------------------------------------
 ion       V_xx      V_yy      V_zz      V_xy      V_xz      V_yz
---------------------------------------------------------------------
   1       0.000     0.000    -0.000    -0.000    -0.000    -0.000
```

For an error bar it is repeated in LAK, on a 7×7×7 mesh of k-points. Its settings, its last cycles and its gradients are:

```
ENCUT = 600
LASPH = True
EDIFF = 2e-07
ISMEAR = 0
SIGMA = 0.03
METAGGA = LAK
LEFG = True

       N       E                     dE             d eps       ncg     rms          rms(c)
DAV:   6     0.361127428497E+02    0.21568E-05   -0.53217E-07  1072   0.517E-03    0.475E-04
DAV:   7     0.361127434285E+02    0.57881E-06   -0.15607E-08   992   0.853E-04    0.102E-04
DAV:   8     0.361127433687E+02   -0.59840E-07   -0.20385E-08   880   0.725E-04
   1 F= 0.36112743E+02 E0= 0.36112743E+02  d E =-.194385E-18

Electric field gradients (V/A^2)
---------------------------------------------------------------------
 ion       V_xx      V_yy      V_zz      V_xy      V_xz      V_yz
---------------------------------------------------------------------
   1       0.000     0.000    -0.000    -0.000    -0.000    -0.000
```

Every gradient is under 0.005×10²¹ V/m², which is the numerical noise.

| Site | Atoms | Vzz (10²¹ V/m²) | η |
| --- | --- | --- | --- |
| Xe1 | 1 | +0.000 ± <0.001 | none |

## Pictures

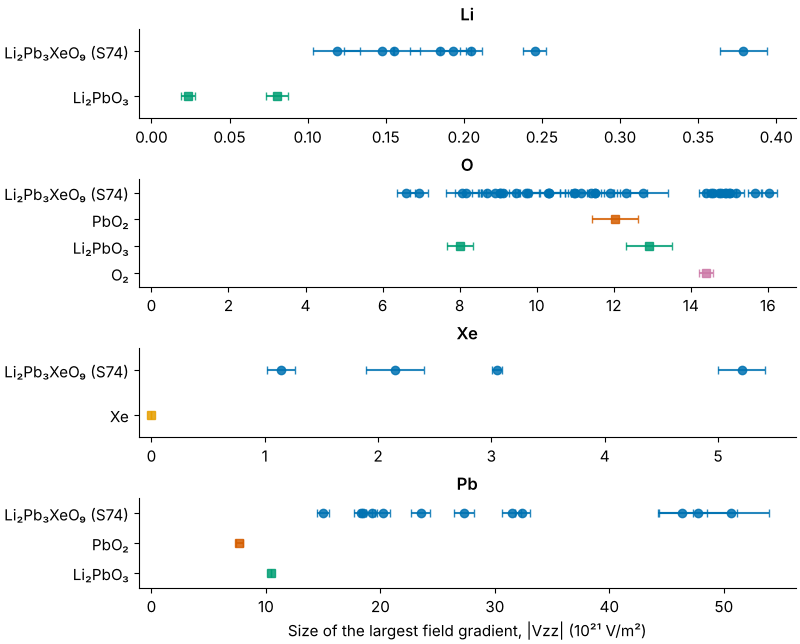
The size of the largest principal field gradient, |Vzz|, at each site of Li2Pb3XeO9 (S74), as circles, and of its competing phases, as squares, in VASP's r²SCAN. A bar is the change to LAK. Each element has its own scale.

## Wall times

Each is the whole time from the start to the converged result. Like runs can differ several times over from one machine to another.

```
VASP, r²SCAN, field gradients and hyperfine couplings with parallel spins, Li2Pb3XeO9 (S74), 60 atoms, 600 eV, 4×3×2 k-points: 66.1 min on 60 virtual CPU cores (AMD EPYC)
VASP, LAK, field gradients and hyperfine couplings with parallel spins, Li2Pb3XeO9 (S74), 60 atoms, 600 eV, 4×3×2 k-points: 46.1 min on 60 virtual CPU cores (AMD EPYC)
VASP, r²SCAN, field gradients, PbO2, 12 atoms, 600 eV, 8×8×7 k-points: 4.0 min on 16 virtual CPU cores (Intel(R) Xeon(R) Processor)
VASP, LAK, field gradients, PbO2, 12 atoms, 600 eV, 8×8×7 k-points: 3.1 min on 16 virtual CPU cores (AMD EPYC)
VASP, r²SCAN, field gradients, Li2PbO3, 12 atoms, 600 eV, 5×5×5 k-points: 1.8 min on 16 virtual CPU cores (AMD EPYC)
VASP, LAK, field gradients, Li2PbO3, 12 atoms, 600 eV, 5×5×5 k-points: 3.4 min on 16 virtual CPU cores (AMD EPYC)
VASP, r²SCAN, field gradients and hyperfine couplings with parallel spins, O2, 2 atoms, 600 eV, 9×9×6 k-points: 0.82 min on 16 virtual CPU cores (AMD EPYC)
VASP, LAK, field gradients and hyperfine couplings with parallel spins, O2, 2 atoms, 600 eV, 9×9×6 k-points: 0.75 min on 16 virtual CPU cores (AMD EPYC)
VASP, r²SCAN, field gradients, Xe, 1 atoms, 600 eV, 7×7×7 k-points: 0.27 min on 16 virtual CPU cores (Intel(R) Xeon(R) Processor)
VASP, LAK, field gradients, Xe, 1 atoms, 600 eV, 7×7×7 k-points: 0.28 min on 16 virtual CPU cores (AMD EPYC)
```

## Warnings and later runs

These are from the report's output for this calculation, and apply here too.

Warning: VASP freezes the atoms' inner shells, so their response is missing from its field gradients, and from their ±. In tests with a second program, our DFT code, freezing them usually left the gradients too small at Pb, often by more than such a ±. Any quadrupole coupling, splitting or resonance there would share that error.

Further known sources of error: the PAW files or their frozen cores.
